# Powder patterns and thermal motion: YbVPSe2NO13, polymorph F3

DFT here is VASP in r²SCAN+rVV10.

The nominal charges in YbVPSe2NO13 are Yb +3, V +5, P +5, Se +4, N +5 and O -2.

The phonons here are calculated in the learned interatomic potential that was used for the structure search.

A powder pattern is how a laboratory would recognise the phase. The lines' places follow from the cell by Bragg's law, λ = 2d sin θ, and their strengths from the structure factor F = Σ f·exp(−2π² g·U·g)·exp(2πi g·r), summed over the atoms. Here g is the reciprocal vector of length 1/d, r an atom's place, U its tensor of mean square displacements, and f its scattering strength. For X-rays f starts at the atomic number and falls with sin θ/λ, and for neutrons it's a fixed length, which doesn't grow with the atomic number. Both come from standard tables for neutral, natural atoms. The wavelength is set to λ = 1.5406 Å (copper Kα₁) throughout.

Polymorph F3's values are those of ordering F3-1 (P1, 38 atoms) alone. It stands for 100% of the weight at 300 K, which is its own and that of any other orderings that weren't calculated and are assigned to it. It is periodic, so disorder among the sites isn't included.

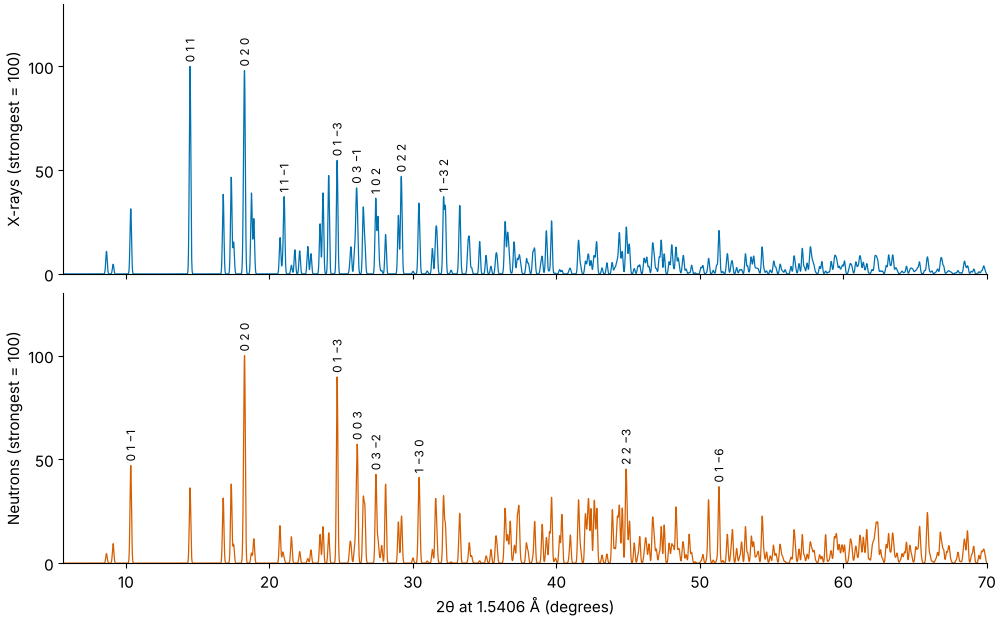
The calculated powder pattern of F3, for X-rays (top) and neutrons (bottom). Lines are given a full width of 0.12°, and some strong peaks are labelled, in the conventional cell of F3, by the reflection that adds the most at their top.

## Polymorph F3

DFT's static cell, in P1, has a = 4.958, b = 10.255 and c = 10.874 Å, with α = 107.6°, β = 97.4° and γ = 97.2°. The thermal strain comes from the learned potential's phonons in twelve strained cells. To first order it is the elastic compliance times Σ E·γ/V, where E is a mode's energy with its zero-point part, γ its Grüneisen tensor and V the volume. At 300 K that gives 0.52%, 0.75% and 0.15% along a, b and c. The cell then has a = 4.984, b = 10.332 and c = 10.890 Å, with α = 107.6°, β = 97.4° and γ = 97.1°, which is 1.5% larger in volume. The fractional coordinates are left as DFT's.

### Thermal motion

An atom of mass m has U = Σ E·e·e*/(m·ω²), averaged over the mesh's wave vectors and summed over the branches, where E is a mode's energy with its zero-point part and e the atom's part of its eigenvector. These come from the learned potential's harmonic phonons, on a mesh of 12×6×6. A finite mesh misses a little of the longest waves' motion. At 300 K the distinct sites have the following, in Å², with B = 8π²U for the mean.

| Element and Wyckoff letter | x | y | z | Least U | Middle | Greatest | Mean U | B |
| --- | --- | --- | --- | --- | --- | --- | --- | --- |
| N a | 0.2444 | 0.2883 | 0.5250 | 0.0084 | 0.0125 | 0.0174 | 0.0128 | 1.01 |
| N a | 0.5724 | 0.7766 | 0.0964 | 0.0094 | 0.0107 | 0.0179 | 0.0126 | 1.00 |
| O a | 0.2930 | 0.8818 | 0.7035 | 0.0067 | 0.0158 | 0.0179 | 0.0135 | 1.06 |
| O a | 0.0520 | 0.3473 | 0.5620 | 0.0097 | 0.0171 | 0.0466 | 0.0245 | 1.93 |
| O a | 0.0890 | 0.7543 | 0.4534 | 0.0067 | 0.0105 | 0.0239 | 0.0137 | 1.08 |
| O a | 0.4733 | 0.6505 | 0.7389 | 0.0090 | 0.0152 | 0.0246 | 0.0163 | 1.28 |
| O a | 0.9125 | 0.9819 | 0.5823 | 0.0087 | 0.0137 | 0.0200 | 0.0141 | 1.12 |
| O a | 0.4440 | 0.9273 | 0.4097 | 0.0088 | 0.0114 | 0.0217 | 0.0140 | 1.10 |
| O a | 0.8064 | 0.8853 | 0.7687 | 0.0089 | 0.0101 | 0.0169 | 0.0120 | 0.94 |
| O a | 0.2063 | 0.1555 | 0.4926 | 0.0110 | 0.0117 | 0.0262 | 0.0163 | 1.29 |
| O a | 0.6710 | 0.2215 | 0.7104 | 0.0060 | 0.0173 | 0.0213 | 0.0149 | 1.17 |
| O a | 0.5871 | 0.7431 | 0.5046 | 0.0066 | 0.0109 | 0.0134 | 0.0103 | 0.82 |
| O a | 0.7197 | 0.1599 | 0.3196 | 0.0063 | 0.0209 | 0.0390 | 0.0221 | 1.74 |
| O a | 0.9304 | 0.6412 | 0.6280 | 0.0093 | 0.0117 | 0.0177 | 0.0129 | 1.02 |
| O a | 0.4712 | 0.3486 | 0.5186 | 0.0095 | 0.0175 | 0.0285 | 0.0185 | 1.46 |
| O a | 0.0566 | 0.2247 | 0.1760 | 0.0078 | 0.0103 | 0.0222 | 0.0134 | 1.06 |
| O a | 0.3828 | 0.8416 | 0.1228 | 0.0100 | 0.0187 | 0.0298 | 0.0195 | 1.54 |
| O a | 0.3843 | 0.2407 | 0.8838 | 0.0073 | 0.0104 | 0.0250 | 0.0142 | 1.12 |
| O a | 0.5469 | 0.2637 | 0.1358 | 0.0072 | 0.0123 | 0.0136 | 0.0110 | 0.87 |
| O a | 0.7864 | 0.5551 | 0.2059 | 0.0078 | 0.0138 | 0.0177 | 0.0131 | 1.03 |
| O a | 0.7946 | 0.4266 | 0.9150 | 0.0095 | 0.0134 | 0.0236 | 0.0155 | 1.22 |
| O a | 0.2588 | 0.4416 | 0.0960 | 0.0080 | 0.0094 | 0.0142 | 0.0106 | 0.83 |
| O a | 0.5125 | 0.6500 | 0.0233 | 0.0136 | 0.0151 | 0.0165 | 0.0151 | 1.19 |
| O a | 0.3479 | 0.6754 | 0.2728 | 0.0071 | 0.0101 | 0.0125 | 0.0099 | 0.78 |
| O a | 0.8601 | 0.1894 | 0.9224 | 0.0068 | 0.0122 | 0.0154 | 0.0115 | 0.90 |
| O a | 0.9871 | 0.6779 | 0.8808 | 0.0089 | 0.0127 | 0.0204 | 0.0140 | 1.10 |
| O a | 0.2216 | 0.0388 | 0.9810 | 0.0106 | 0.0139 | 0.0267 | 0.0171 | 1.35 |
| O a | 0.8225 | 0.8270 | 0.1397 | 0.0121 | 0.0173 | 0.0313 | 0.0202 | 1.60 |
| P a | 0.3694 | 0.7827 | 0.4135 | 0.0066 | 0.0070 | 0.0093 | 0.0076 | 0.60 |
| P a | 0.6800 | 0.2730 | 0.8567 | 0.0056 | 0.0076 | 0.0096 | 0.0076 | 0.60 |
| V a | 0.9363 | 0.8332 | 0.6022 | 0.0058 | 0.0082 | 0.0116 | 0.0085 | 0.67 |
| V a | 0.2085 | 0.1983 | 0.0120 | 0.0065 | 0.0089 | 0.0112 | 0.0088 | 0.70 |
| Se a | 0.7355 | 0.1361 | 0.1640 | 0.0068 | 0.0084 | 0.0132 | 0.0095 | 0.75 |
| Se a | 0.8015 | 0.5770 | 0.7346 | 0.0075 | 0.0098 | 0.0142 | 0.0105 | 0.83 |
| Se a | 0.5074 | 0.8328 | 0.8101 | 0.0072 | 0.0080 | 0.0202 | 0.0118 | 0.93 |
| Se a | 0.4906 | 0.4945 | 0.2371 | 0.0071 | 0.0078 | 0.0122 | 0.0090 | 0.71 |
| Yb a | 0.6995 | 0.1325 | 0.5078 | 0.0062 | 0.0086 | 0.0092 | 0.0080 | 0.63 |
| Yb a | 0.0251 | 0.6132 | 0.0612 | 0.0072 | 0.0091 | 0.0097 | 0.0086 | 0.68 |

| T (K) | Mean U of N | Mean U of O | Mean U of P | Mean U of V | Mean U of Se | Mean U of Yb |
| --- | --- | --- | --- | --- | --- | --- |
| 0 | 0.0031 | 0.0041 | 0.0017 | 0.0017 | 0.0017 | 0.0011 |
| 100 | 0.0053 | 0.0064 | 0.0032 | 0.0034 | 0.0038 | 0.0030 |
| 200 | 0.0089 | 0.0105 | 0.0053 | 0.0060 | 0.0069 | 0.0056 |
| 300 | 0.0127 | 0.0149 | 0.0076 | 0.0087 | 0.0102 | 0.0083 |
| 400 | 0.0166 | 0.0195 | 0.0100 | 0.0114 | 0.0135 | 0.0111 |
| 600 | 0.0244 | 0.0287 | 0.0147 | 0.0170 | 0.0202 | 0.0166 |
| 900 | 0.0363 | 0.0427 | 0.0219 | 0.0254 | 0.0302 | 0.0248 |

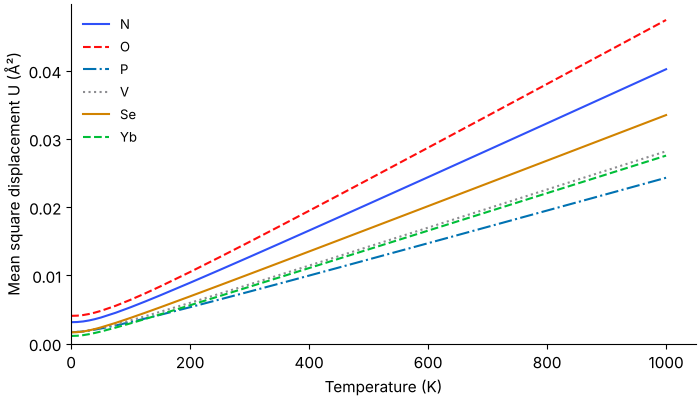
The harmonic mean square displacement along one direction in F3, averaged over directions and over each element's atoms. What remains at 0 K is zero-point motion.

### The strongest X-ray line, worked through

For 0 1 1, d = 6.1173 Å, so 2θ = 14.47° and sin θ/λ = 0.0817 per Å. Each element's sum is over its atoms in the calculated cell of 38, and holds their phases and thermal factors.

| Element | f (electrons) | Sum, real part | Imaginary part |
| --- | --- | --- | --- |
| N | 6.43 | 1.076 | −1.625 |
| O | 7.48 | −1.727 | 0.617 |
| P | 13.67 | 1.014 | 1.664 |
| V | 21.15 | −0.668 | 1.356 |
| Se | 32.22 | −1.416 | 0.101 |
| Yb | 67.04 | −1.088 | −1.653 |

Adding f times each sum gives |F| = 139.4 electrons. The line's strength is |F|² times the number of equivalent reflections, 2, times the Lorentz and polarisation factor (1 + cos²2θ)/(sin²θ·cos θ) = 123.2. Neutrons have the same form without the factor 1 + cos²2θ.

### Lines

From 2θ = 3.1° to 70°, 396 distinct reflections reach 1% of the strongest for X-rays or for neutrons. These are the 150 strongest. Reflections that overlap are listed apart.

| h k l | d (Å) | 2θ (°) | Equivalents | X-ray F (electrons) | X-ray strength (strongest = 100) | Neutron F (fm) | Neutron strength (strongest = 100) |
| --- | --- | --- | --- | --- | --- | --- | --- |
| 0 0 1 | 10.2201 | 8.65 | 2 | 27.3 | 10.9 | 6.5 | 5.1 |
| 0 1 0 | 9.7010 | 9.11 | 2 | 18.8 | 4.7 | 9.7 | 10.5 |
| 0 1 −1 | 8.5508 | 10.34 | 2 | 55.6 | 31.4 | 24.7 | 52.5 |
| 0 1 1 | 6.1173 | 14.47 | 2 | 139.4 | 100.0 | 30.3 | 40.5 |
| 0 1 −2 | 5.2796 | 16.78 | 2 | 100.4 | 38.3 | 32.6 | 35.0 |
| 0 0 2 | 5.1101 | 17.34 | 2 | 114.3 | 46.5 | 37.1 | 42.4 |
| 0 2 −1 | 5.0616 | 17.51 | 2 | 65.9 | 15.2 | 18.1 | 10.0 |
| 1 0 0 | 4.8686 | 18.21 | 2 | 102.3 | 33.7 | 33.9 | 32.3 |
| 0 2 0 | 4.8505 | 18.28 | 2 | 160.4 | 82.1 | 58.9 | 96.7 |
| 1 0 −1 | 4.7291 | 18.75 | 2 | 113.3 | 38.8 | 14.2 | 5.4 |
| 1 −1 0 | 4.6879 | 18.92 | 2 | 94.3 | 26.4 | 22.4 | 13.1 |
| −1 1 1 | 4.2814 | 20.73 | 2 | 60.4 | 9.0 | 28.2 | 17.3 |
| 0 2 −2 | 4.2754 | 20.76 | 2 | 61.4 | 9.3 | 12.1 | 3.2 |
| 1 1 −1 | 4.2210 | 21.03 | 2 | 123.5 | 36.4 | 9.4 | 1.9 |
| 1 0 1 | 4.1236 | 21.53 | 2 | 42.9 | 4.2 | 26.5 | 14.2 |
| 1 1 0 | 4.0783 | 21.77 | 2 | 72.3 | 11.6 | 1.6 | 0.1 |
| 0 1 2 | 4.0171 | 22.11 | 2 | 71.9 | 11.1 | 18.0 | 6.2 |
| 0 2 1 | 3.9186 | 22.67 | 2 | 80.4 | 13.2 | 11.7 | 2.5 |
| 1 0 −2 | 3.8811 | 22.90 | 2 | 69.9 | 9.8 | 19.9 | 7.1 |
| 1 −2 0 | 3.7777 | 23.53 | 2 | 113.0 | 24.1 | 30.1 | 15.4 |
| 1 1 −2 | 3.7456 | 23.74 | 2 | 145.0 | 39.0 | 34.2 | 19.6 |
| 1 −2 1 | 3.6849 | 24.13 | 2 | 162.6 | 47.4 | 31.7 | 16.3 |
| 0 1 −3 | 3.5986 | 24.72 | 2 | 179.2 | 54.7 | 80.4 | 100.0 |
| −1 1 2 | 3.4763 | 25.60 | 2 | 41.5 | 2.7 | 23.9 | 8.3 |
| 1 1 1 | 3.4655 | 25.69 | 2 | 88.3 | 12.3 | 23.5 | 7.9 |
| 1 −1 2 | 3.4330 | 25.93 | 2 | 84.6 | 11.0 | 23.4 | 7.7 |
| 0 3 −1 | 3.4172 | 26.06 | 2 | 116.1 | 20.6 | 20.0 | 5.6 |
| −1 2 1 | 3.4170 | 26.06 | 2 | 90.8 | 12.6 | 40.9 | 23.4 |
| 0 0 3 | 3.4067 | 26.14 | 2 | 119.4 | 21.6 | 62.0 | 53.4 |
| 1 2 −1 | 3.3560 | 26.54 | 2 | 145.0 | 30.8 | 49.4 | 32.9 |
| 0 2 −3 | 3.3421 | 26.65 | 2 | 99.8 | 14.5 | 46.0 | 28.3 |
| 1 0 2 | 3.2517 | 27.41 | 2 | 153.2 | 32.2 | 43.7 | 24.3 |
| 0 3 −2 | 3.2480 | 27.44 | 2 | 58.9 | 4.7 | 44.7 | 25.4 |
| 0 3 0 | 3.2337 | 27.56 | 2 | 140.7 | 26.8 | 31.0 | 12.1 |
| 1 2 −2 | 3.2039 | 27.82 | 2 | 35.1 | 1.6 | 27.7 | 9.5 |
| 1 2 0 | 3.1732 | 28.10 | 2 | 120.9 | 19.0 | 59.2 | 42.5 |
| 1 1 −3 | 3.0776 | 28.99 | 2 | 152.0 | 28.1 | 44.0 | 22.1 |
| 0 2 2 | 3.0586 | 29.17 | 2 | 158.0 | 30.0 | 23.7 | 6.3 |
| 1 0 −3 | 3.0541 | 29.22 | 2 | 134.1 | 21.5 | 42.8 | 20.6 |
| 1 −3 0 | 2.9375 | 30.41 | 2 | 161.3 | 28.6 | 54.7 | 31.3 |
| 0 1 3 | 2.9315 | 30.47 | 2 | 97.7 | 10.4 | 48.1 | 24.1 |
| 0 3 −3 | 2.8503 | 31.36 | 2 | 109.1 | 12.2 | 27.4 | 7.4 |
| 0 3 1 | 2.8310 | 31.58 | 2 | 116.2 | 13.7 | 54.8 | 29.2 |
| 1 1 2 | 2.8221 | 31.68 | 2 | 118.3 | 14.1 | 29.2 | 8.2 |
| 1 2 1 | 2.7845 | 32.12 | 2 | 92.8 | 8.4 | 32.7 | 10.1 |
| 1 −3 2 | 2.7827 | 32.14 | 2 | 168.5 | 27.7 | 52.4 | 25.8 |
| −1 1 3 | 2.7725 | 32.26 | 2 | 178.8 | 30.9 | 46.1 | 19.9 |
| 0 1 −4 | 2.6947 | 33.22 | 2 | 100.5 | 9.2 | 26.4 | 6.2 |
| −1 3 1 | 2.6920 | 33.25 | 2 | 77.2 | 5.4 | 36.8 | 11.9 |
| 1 −2 3 | 2.6896 | 33.29 | 2 | 160.2 | 23.2 | 36.5 | 11.7 |
| 1 3 −1 | 2.6471 | 33.83 | 2 | 120.9 | 12.7 | 9.9 | 0.8 |
| 0 2 −4 | 2.6398 | 33.93 | 2 | 133.0 | 15.3 | 35.6 | 10.8 |
| 1 0 3 | 2.5863 | 34.66 | 2 | 137.3 | 15.6 | 12.4 | 1.3 |
| 0 0 4 | 2.5550 | 35.09 | 2 | 97.6 | 7.7 | 15.8 | 2.0 |
| 0 4 −2 | 2.5308 | 35.44 | 2 | 68.2 | 3.7 | 30.5 | 7.3 |
| 1 1 −4 | 2.5077 | 35.78 | 2 | 97.4 | 7.3 | 40.0 | 12.3 |
| 1 3 0 | 2.5020 | 35.86 | 2 | 96.0 | 7.1 | 30.9 | 7.3 |
| 2 0 −1 | 2.4676 | 36.38 | 2 | 87.8 | 5.7 | 31.6 | 7.5 |
| 2 −1 0 | 2.4636 | 36.44 | 2 | 170.7 | 21.6 | 55.9 | 23.3 |
| 1 3 −3 | 2.4539 | 36.59 | 2 | 149.7 | 16.5 | 42.9 | 13.6 |
| −2 1 1 | 2.4488 | 36.67 | 2 | 108.6 | 8.6 | 23.6 | 4.1 |
| 0 2 3 | 2.4411 | 36.79 | 2 | 18.4 | 0.2 | 54.3 | 21.7 |
| 0 4 0 | 2.4252 | 37.04 | 2 | 128.5 | 11.8 | 22.3 | 3.6 |
| 0 3 −4 | 2.4215 | 37.10 | 2 | 91.7 | 6.0 | 32.1 | 7.4 |
| 1 2 −4 | 2.4104 | 37.27 | 2 | 99.4 | 7.0 | 55.3 | 21.9 |
| 0 3 2 | 2.4038 | 37.38 | 2 | 72.1 | 3.6 | 58.9 | 24.7 |
| 1 2 2 | 2.3716 | 37.91 | 2 | 29.3 | 0.6 | 37.0 | 9.5 |
| 1 −4 0 | 2.3378 | 38.48 | 2 | 110.9 | 8.1 | 28.4 | 5.4 |
| 1 −4 2 | 2.3365 | 38.50 | 2 | 71.2 | 3.3 | 43.8 | 13.0 |
| −2 1 2 | 2.3069 | 39.01 | 2 | 110.4 | 7.8 | 56.2 | 20.8 |
| −2 2 1 | 2.2909 | 39.30 | 2 | 169.6 | 18.0 | 41.2 | 11.0 |
| 2 −2 1 | 2.2784 | 39.52 | 2 | 25.3 | 0.4 | 49.8 | 16.0 |
| 2 1 0 | 2.2704 | 39.67 | 2 | 203.8 | 25.5 | 74.0 | 35.1 |
| 1 −2 4 | 2.2402 | 40.22 | 2 | 59.0 | 2.1 | 48.2 | 14.5 |
| 1 −1 4 | 2.2317 | 40.38 | 2 | 53.9 | 1.7 | 64.8 | 26.0 |
| 1 3 −4 | 2.2008 | 40.98 | 2 | 61.9 | 2.2 | 48.9 | 14.4 |
| −1 4 1 | 2.1740 | 41.50 | 2 | 78.9 | 3.5 | 39.2 | 9.1 |
| 1 −4 3 | 2.1719 | 41.55 | 2 | 148.1 | 12.2 | 64.5 | 24.5 |
| 0 2 −5 | 2.1486 | 42.02 | 2 | 100.7 | 5.5 | 64.5 | 24.0 |
| 2 −1 2 | 2.1408 | 42.18 | 2 | 77.6 | 3.2 | 37.6 | 8.1 |
| 1 −3 4 | 2.1369 | 42.26 | 2 | 98.5 | 5.2 | 63.8 | 23.3 |
| 2 −3 0 | 2.1295 | 42.41 | 2 | 109.9 | 6.4 | 71.5 | 29.1 |
| 2 −2 2 | 2.1204 | 42.60 | 2 | 102.7 | 5.5 | 43.1 | 10.5 |
| 2 2 −1 | 2.1180 | 42.65 | 2 | 86.5 | 3.9 | 67.3 | 25.5 |
| 2 −3 1 | 2.1099 | 42.83 | 2 | 117.1 | 7.1 | 63.7 | 22.7 |
| −2 3 1 | 2.0603 | 43.91 | 2 | 64.4 | 2.0 | 66.1 | 23.3 |
| 0 3 −5 | 2.0535 | 44.06 | 2 | 74.4 | 2.7 | 38.1 | 7.7 |
| 0 5 −2 | 2.0467 | 44.22 | 2 | 87.0 | 3.7 | 48.9 | 12.6 |
| 0 0 5 | 2.0440 | 44.28 | 2 | 43.1 | 0.9 | 52.8 | 14.7 |
| 2 2 0 | 2.0392 | 44.39 | 2 | 105.5 | 5.3 | 45.9 | 11.1 |
| 0 3 3 | 2.0391 | 44.39 | 2 | 161.8 | 12.5 | 57.9 | 17.6 |
| 0 5 −1 | 2.0302 | 44.59 | 2 | 148.4 | 10.4 | 75.0 | 29.3 |
| 2 2 −3 | 2.0193 | 44.85 | 2 | 169.3 | 13.4 | 89.6 | 41.3 |
| 1 2 3 | 2.0172 | 44.90 | 2 | 154.0 | 11.0 | 46.7 | 11.2 |
| 1 0 −5 | 2.0150 | 44.95 | 2 | 80.4 | 3.0 | 42.6 | 9.3 |
| −1 2 4 | 2.0111 | 45.04 | 2 | 124.6 | 7.2 | 24.4 | 3.0 |
| 0 2 4 | 2.0086 | 45.10 | 2 | 84.4 | 3.3 | 37.6 | 7.2 |
| 2 −3 2 | 2.0086 | 45.10 | 2 | 117.7 | 6.4 | 51.7 | 13.6 |
| 1 3 2 | 1.9949 | 45.43 | 2 | 75.7 | 2.6 | 46.4 | 10.8 |
| 1 −5 1 | 1.9792 | 45.81 | 2 | 97.2 | 4.2 | 53.4 | 14.2 |
| −1 4 2 | 1.9636 | 46.19 | 2 | 81.3 | 2.9 | 40.3 | 8.0 |
| 0 4 2 | 1.9593 | 46.30 | 2 | 132.2 | 7.6 | 26.4 | 3.4 |
| 1 4 −4 | 1.9534 | 46.45 | 2 | 91.0 | 3.6 | 46.0 | 10.3 |
| 2 1 −4 | 1.9436 | 46.70 | 2 | 153.5 | 10.0 | 56.4 | 15.3 |
| −2 2 3 | 1.9424 | 46.73 | 2 | 97.4 | 4.0 | 42.1 | 8.5 |
| 1 3 −5 | 1.9389 | 46.82 | 2 | 128.2 | 7.0 | 49.8 | 11.9 |
| 1 1 4 | 1.9332 | 46.96 | 2 | 78.5 | 2.6 | 39.5 | 7.4 |
| −2 3 2 | 1.9253 | 47.17 | 2 | 137.0 | 7.8 | 33.1 | 5.2 |
| 1 −5 0 | 1.9199 | 47.31 | 2 | 170.0 | 11.9 | 60.3 | 17.1 |
| 2 1 2 | 1.9121 | 47.51 | 2 | 142.2 | 8.3 | 65.7 | 20.2 |
| 2 2 1 | 1.8993 | 47.85 | 2 | 113.7 | 5.2 | 45.7 | 9.6 |
| 2 3 −2 | 1.8925 | 48.04 | 2 | 146.2 | 8.5 | 40.8 | 7.6 |
| 0 1 5 | 1.8811 | 48.34 | 2 | 145.8 | 8.4 | 73.9 | 24.8 |
| 1 −3 5 | 1.8486 | 49.25 | 2 | 41.0 | 0.6 | 58.2 | 14.9 |
| 0 5 1 | 1.8023 | 50.60 | 2 | 128.7 | 5.9 | 86.9 | 31.7 |
| 0 1 −6 | 1.7785 | 51.33 | 2 | 232.7 | 18.6 | 99.3 | 40.4 |
| 0 3 −6 | 1.7599 | 51.91 | 2 | 133.0 | 5.9 | 58.2 | 13.6 |
| 1 −4 5 | 1.7485 | 52.28 | 2 | 91.5 | 2.8 | 49.0 | 9.6 |
| 0 4 3 | 1.7291 | 52.91 | 2 | 79.1 | 2.0 | 53.7 | 11.2 |
| 2 0 −5 | 1.7210 | 53.18 | 2 | 174.3 | 9.6 | 71.1 | 19.5 |
| 0 6 −2 | 1.7086 | 53.60 | 2 | 100.6 | 3.2 | 56.3 | 12.1 |
| 0 6 −3 | 1.6872 | 54.33 | 2 | 166.6 | 8.4 | 65.2 | 15.9 |
| 2 −3 4 | 1.6860 | 54.37 | 2 | 77.8 | 1.8 | 44.2 | 7.3 |
| −1 5 2 | 1.6650 | 55.12 | 2 | 88.6 | 2.3 | 46.5 | 7.9 |
| 2 0 4 | 1.6258 | 56.56 | 2 | 144.3 | 5.7 | 60.3 | 12.7 |
| 3 −1 1 | 1.5960 | 57.72 | 2 | 168.7 | 7.5 | 42.5 | 6.1 |
| 1 −6 4 | 1.5700 | 58.76 | 2 | 74.3 | 1.4 | 68.0 | 15.3 |
| 1 −4 6 | 1.5554 | 59.37 | 2 | 126.6 | 4.0 | 60.1 | 11.8 |
| 2 2 −6 | 1.5388 | 60.08 | 2 | 131.9 | 4.2 | 50.4 | 8.1 |
| 2 0 −6 | 1.5270 | 60.59 | 2 | 109.1 | 2.8 | 49.1 | 7.6 |
| 1 6 −4 | 1.5127 | 61.22 | 2 | 155.0 | 5.5 | 52.3 | 8.5 |
| 1 2 5 | 1.5091 | 61.39 | 2 | 153.3 | 5.4 | 65.3 | 13.2 |
| 2 −1 5 | 1.5042 | 61.61 | 2 | 88.5 | 1.8 | 54.6 | 9.2 |
| 1 3 −7 | 1.5032 | 61.65 | 2 | 121.4 | 3.3 | 57.9 | 10.3 |
| 2 4 1 | 1.4957 | 62.00 | 2 | 94.3 | 2.0 | 48.5 | 7.2 |
| 3 0 −4 | 1.4935 | 62.10 | 2 | 52.8 | 0.6 | 50.2 | 7.7 |
| 0 5 3 | 1.4913 | 62.20 | 2 | 148.1 | 4.9 | 51.0 | 7.9 |
| 2 5 −2 | 1.4868 | 62.41 | 2 | 137.6 | 4.2 | 76.4 | 17.6 |
| 3 1 −4 | 1.4829 | 62.59 | 2 | 79.1 | 1.4 | 48.3 | 7.0 |
| 1 0 −7 | 1.4713 | 63.14 | 2 | 77.4 | 1.3 | 58.3 | 10.1 |
| 0 2 6 | 1.4658 | 63.41 | 2 | 144.7 | 4.5 | 53.6 | 8.5 |
| 1 4 −7 | 1.4455 | 64.40 | 2 | 108.5 | 2.4 | 49.9 | 7.2 |
| −2 3 5 | 1.4326 | 65.05 | 2 | 81.8 | 1.4 | 53.3 | 8.1 |
| 3 −4 2 | 1.4280 | 65.29 | 2 | 142.5 | 4.1 | 58.5 | 9.7 |
| −3 3 3 | 1.4271 | 65.33 | 2 | 98.0 | 1.9 | 60.4 | 10.3 |
| 1 −3 7 | 1.4180 | 65.81 | 2 | 129.6 | 3.3 | 56.0 | 8.8 |
| −2 6 1 | 1.4168 | 65.87 | 2 | 116.7 | 2.7 | 69.6 | 13.5 |
| 1 −7 0 | 1.3980 | 66.87 | 2 | 164.3 | 5.1 | 56.4 | 8.7 |
| 2 −2 6 | 1.3698 | 68.44 | 2 | 127.5 | 2.9 | 55.5 | 8.2 |
| 1 5 −7 | 1.3661 | 68.65 | 2 | 64.6 | 0.8 | 51.3 | 6.9 |

## Limits

As a test, six supercells were drawn from the harmonic phonons' own distribution of displacements, with zero-point motion. This is the rms force that the harmonic constants miss in them, as a share of the whole, at the first of 100, 300 and 600 K where it passes 40%. The test's supercell is smaller than the phonons', and has harmonic constants of its own. A large share need not shift an element's mean frequency much.

| T (K) | All atoms of F3 | N | O | P | V | Se | Yb |
| --- | --- | --- | --- | --- | --- | --- | --- |
| 600 | 36% | 27% | 39% | 29% | 35% | 35% | 42% |

Texture, absorption, anomalous scattering and diffuse scattering are left out. Each ordering is periodic, so lines that come only from its order would be weaker, broader or absent in a disordered sample. The neutron pattern is the nuclei's alone, with no magnetic lines. For Yb in F3 42% of the rms force isn't harmonic at 600 K, so that element's motion is rough from there. No separate long-range electric term is added to the phonons, so the splitting of longitudinal from transverse optical modes is missing at Γ and rough near it.


DFT did not finish relaxing F3, so its peaks' angles, and their shifts in the learned potential's cell, are for a cell that isn't
  at DFT's minimum.